# Inelastic neutron scattering: TaTi4NbVPS16Cl4, polymorph F1

The nominal charges in TaTi4NbVPS16Cl4 are Ta +5, Ti +4, Nb +5, V +5, P +5, S -2 and Cl -1.

The phonons here are calculated in the learned interatomic potential that was used for the structure search.

A neutron that creates a phonon loses that phonon's energy, so the scattering at each momentum transfer Q maps the spectrum. For one mode of angular frequency ω and eigenvector e, the strength is |Σ b·exp(−Q·U·Q/2)·(Q·e)/√m|²·(n + 1)·ħ/(2ω). Σ runs over the primitive cell's N atoms, b is the natural element's coherent scattering length in pymatgen's table, U the atom's mean square displacement, m its mass and n the mode's occupation. The dynamical matrix is taken at Q with the atoms' positions in its phases, so e already holds the phase factor through which the atoms interfere. S(Q, E) is the sum of the strengths in an energy bin, averaged over the directions of Q, and divided by N and by the bin's width. Modes under 0.1 THz are left out.

Polymorph F1 is an ensemble of orderings. This covers ordering F1-1 (Cm, 56 atoms) and ordering F1-9 (P1, 56 atoms), which stand for 92% and 8% of its weight at 300 K, each for itself and for any uncalculated orderings that are assigned to it.

## Ordering F1-1

The phonons are the learned potential's, from a supercell of 2184 atoms. In each of 40 shells of Q, 0.25 1/Å thick, 100 vectors were drawn at random. The table gives S(Q, E) in thousandths of fm² per meV and atom, averaged over ranges of Q in 1/Å. Empty rows are skipped. Below the optical modes the scattering comes from few of the vectors, and is the least sure. Warming fills the low modes, but its thermal factor also weakens every one-phonon line, so the warm spectrum can lie under the cold one at high energies.

| Energy (meV) | 20 K, Q 0 to 2 | 20 K, Q 2 to 4 | 20 K, Q 4 to 6 | 20 K, Q 6 to 8 | 20 K, Q 8 to 10 | 300 K, Q 2 to 10 |
| --- | --- | --- | --- | --- | --- | --- |
| 0.0 to 1.8 | 0.3 | 4.6 | 3.0 | 35.9 | 40.0 | 157.7 |
| 1.8 to 3.7 | 0.6 | 7.4 | 20.1 | 42.1 | 63.5 | 175.0 |
| 3.7 to 5.5 | 1.3 | 11.4 | 27.8 | 49.6 | 84.5 | 164.1 |
| 5.5 to 7.4 | 1.2 | 10.6 | 27.1 | 54.4 | 76.7 | 125.8 |
| 7.4 to 9.2 | 0.8 | 9.7 | 24.3 | 46.1 | 63.6 | 88.5 |
| 9.2 to 11.1 | 1.1 | 11.2 | 29.1 | 53.8 | 79.6 | 87.8 |
| 11.1 to 12.9 | 2.1 | 18.4 | 48.0 | 93.7 | 131.9 | 129.0 |
| 12.9 to 14.8 | 2.5 | 19.5 | 50.5 | 94.7 | 137.4 | 119.7 |
| 14.8 to 16.6 | 2.5 | 18.2 | 50.0 | 89.7 | 135.9 | 106.4 |
| 16.6 to 18.5 | 2.8 | 19.6 | 51.5 | 98.7 | 145.1 | 104.7 |
| 18.5 to 20.3 | 2.9 | 17.9 | 48.7 | 89.9 | 135.0 | 88.4 |
| 20.3 to 22.1 | 2.4 | 15.3 | 38.8 | 73.6 | 107.2 | 67.5 |
| 22.1 to 24.0 | 3.6 | 21.8 | 58.7 | 107.4 | 160.2 | 96.4 |
| 24.0 to 25.8 | 2.3 | 13.3 | 33.2 | 57.7 | 91.8 | 51.5 |
| 25.8 to 27.7 | 2.2 | 15.6 | 39.3 | 70.1 | 110.6 | 60.9 |
| 27.7 to 29.5 | 2.1 | 13.9 | 37.8 | 66.8 | 94.6 | 52.9 |
| 29.5 to 31.4 | 2.1 | 14.1 | 35.7 | 61.2 | 96.8 | 50.1 |
| 31.4 to 33.2 | 1.1 | 7.4 | 18.7 | 35.0 | 52.2 | 26.9 |
| 33.2 to 35.1 | 1.1 | 7.3 | 18.5 | 35.2 | 52.3 | 26.2 |
| 35.1 to 36.9 | 0.9 | 5.5 | 13.5 | 25.9 | 38.7 | 18.9 |
| 36.9 to 38.8 | 0.6 | 4.8 | 11.8 | 22.0 | 34.6 | 16.1 |
| 38.8 to 40.6 | 0.7 | 6.2 | 14.7 | 27.7 | 42.5 | 19.8 |
| 40.6 to 42.4 | 0.7 | 5.5 | 13.9 | 26.1 | 39.8 | 18.3 |
| 42.4 to 44.3 | 0.5 | 3.0 | 7.7 | 13.9 | 22.1 | 10.3 |
| 44.3 to 46.1 | 0.3 | 2.5 | 6.4 | 11.1 | 18.0 | 8.3 |
| 46.1 to 48.0 | 0.2 | 2.0 | 4.8 | 8.7 | 13.3 | 6.2 |
| 48.0 to 49.8 | 0.1 | 0.9 | 2.1 | 3.9 | 6.2 | 2.7 |
| 49.8 to 51.7 | 0.0 | 0.1 | 0.3 | 0.7 | 1.0 | 0.4 |
| 51.7 to 53.5 | 0.3 | 1.6 | 4.2 | 7.5 | 11.7 | 4.9 |
| 53.5 to 55.4 | 0.0 | 0.2 | 0.4 | 0.6 | 1.2 | 0.5 |
| 55.4 to 57.2 | 0.3 | 1.1 | 3.5 | 5.5 | 8.5 | 3.6 |
| 57.2 to 59.1 | 0.3 | 1.1 | 3.5 | 5.4 | 8.3 | 3.5 |
| 68.3 to 70.1 | 0.3 | 1.2 | 3.9 | 5.9 | 10.3 | 3.6 |
| 70.1 to 72.0 | 0.1 | 0.4 | 1.3 | 1.9 | 3.1 | 1.2 |

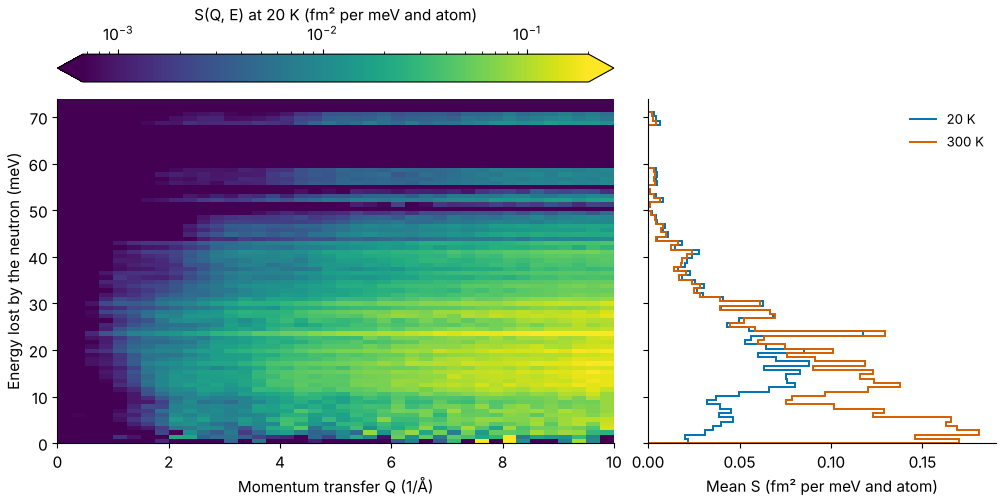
The coherent one-phonon scattering by a powder of ordering F1-1 at 20 K (left, on a logarithmic scale), and its mean over Q from 2 to 10 1/Å at two temperatures (right). The speckle comes from sampling 100 vectors in each shell of Q.

These are the peaks of the mean spectrum at 20 K. A peak is a bin, 0.92 meV wide, that stands over three combined standard errors above the dip between it and any higher one. The search starts after the first bin that lies wholly above 0.1 THz, and at most the ten highest are listed.

| Energy (meV) | THz | S (fm² per meV and atom) | Standard error of S over ten batches of directions |
| --- | --- | --- | --- |
| 5.1 | 1.23 | 0.0466 | ±0.0024 |
| 12.5 | 3.01 | 0.0801 | ±0.0012 |
| 15.2 | 3.68 | 0.0832 | ±0.0020 |
| 17.1 | 4.13 | 0.0878 | ±0.0013 |
| 19.8 | 4.80 | 0.0855 | ±0.0010 |
| 23.5 | 5.69 | 0.1176 | ±0.0013 |
| 27.2 | 6.58 | 0.0683 | ±0.0009 |
| 30.0 | 7.25 | 0.0631 | ±0.0007 |
| 33.7 | 8.14 | 0.0308 | ±0.0006 |
| 41.1 | 9.93 | 0.0280 | ±0.0005 |

## Ordering F1-9

The phonons are the learned potential's, from a supercell of 2184 atoms. In each of 40 shells of Q, 0.25 1/Å thick, 100 vectors were drawn at random. The table gives S(Q, E) in thousandths of fm² per meV and atom, averaged over ranges of Q in 1/Å. Empty rows are skipped. Below the optical modes the scattering comes from few of the vectors, and is the least sure. Warming fills the low modes, but its thermal factor also weakens every one-phonon line, so the warm spectrum can lie under the cold one at high energies.

| Energy (meV) | 20 K, Q 0 to 2 | 20 K, Q 2 to 4 | 20 K, Q 4 to 6 | 20 K, Q 6 to 8 | 20 K, Q 8 to 10 | 300 K, Q 2 to 10 |
| --- | --- | --- | --- | --- | --- | --- |
| 0.0 to 1.8 | 0.2 | 2.3 | 6.6 | 3.1 | 32.8 | 75.4 |
| 1.8 to 3.7 | 0.7 | 6.6 | 21.1 | 31.2 | 55.4 | 150.4 |
| 3.7 to 5.5 | 1.3 | 11.6 | 27.2 | 57.6 | 92.5 | 177.5 |
| 5.5 to 7.4 | 1.0 | 11.3 | 33.6 | 55.2 | 84.2 | 136.8 |
| 7.4 to 9.2 | 1.0 | 9.3 | 29.5 | 46.7 | 77.5 | 99.3 |
| 9.2 to 11.0 | 1.1 | 10.1 | 28.4 | 53.1 | 80.4 | 86.6 |
| 11.0 to 12.9 | 2.0 | 18.4 | 48.7 | 90.4 | 138.8 | 130.5 |
| 12.9 to 14.7 | 2.5 | 19.9 | 50.0 | 98.8 | 139.7 | 122.5 |
| 14.7 to 16.6 | 2.6 | 17.4 | 48.0 | 87.1 | 125.3 | 101.1 |
| 16.6 to 18.4 | 3.1 | 20.7 | 55.2 | 101.1 | 151.1 | 109.6 |
| 18.4 to 20.2 | 2.9 | 17.8 | 47.1 | 88.5 | 128.0 | 86.1 |
| 20.2 to 22.1 | 2.7 | 16.2 | 41.9 | 80.3 | 115.5 | 72.9 |
| 22.1 to 23.9 | 2.5 | 15.3 | 40.4 | 72.7 | 109.9 | 65.8 |
| 23.9 to 25.8 | 3.0 | 18.9 | 45.4 | 85.8 | 128.5 | 73.7 |
| 25.8 to 27.6 | 1.6 | 12.8 | 30.9 | 56.8 | 89.8 | 49.5 |
| 27.6 to 29.5 | 2.3 | 16.0 | 41.6 | 75.3 | 115.3 | 61.4 |
| 29.5 to 31.3 | 1.6 | 12.5 | 31.7 | 57.4 | 85.0 | 45.0 |
| 31.3 to 33.1 | 1.5 | 10.4 | 25.5 | 49.5 | 72.9 | 37.3 |
| 33.1 to 35.0 | 1.0 | 6.8 | 16.5 | 31.5 | 47.4 | 23.8 |
| 35.0 to 36.8 | 1.0 | 6.3 | 16.4 | 29.6 | 45.3 | 22.0 |
| 36.8 to 38.7 | 0.5 | 4.2 | 10.4 | 19.8 | 29.5 | 14.0 |
| 38.7 to 40.5 | 0.9 | 6.9 | 17.2 | 30.1 | 47.7 | 22.1 |
| 40.5 to 42.3 | 0.7 | 5.4 | 13.6 | 23.8 | 38.6 | 17.5 |
| 42.3 to 44.2 | 0.5 | 2.7 | 6.8 | 13.1 | 20.6 | 9.6 |
| 44.2 to 46.0 | 0.3 | 2.6 | 6.6 | 11.3 | 17.5 | 8.3 |
| 46.0 to 47.9 | 0.3 | 1.9 | 4.7 | 8.8 | 13.6 | 6.2 |
| 47.9 to 49.7 | 0.1 | 0.9 | 2.1 | 3.8 | 6.4 | 2.7 |
| 49.7 to 51.5 | 0.0 | 0.4 | 1.0 | 1.6 | 2.5 | 1.1 |
| 51.5 to 53.4 | 0.3 | 1.4 | 4.5 | 6.9 | 10.5 | 4.6 |
| 53.4 to 55.2 | 0.0 | 0.2 | 0.6 | 1.1 | 1.5 | 0.7 |
| 55.2 to 57.1 | 0.3 | 1.5 | 4.8 | 7.8 | 12.1 | 5.0 |
| 57.1 to 58.9 | 0.1 | 0.5 | 1.7 | 2.8 | 4.1 | 1.8 |
| 68.1 to 70.0 | 0.3 | 1.2 | 4.2 | 5.7 | 9.2 | 3.5 |
| 70.0 to 71.8 | 0.1 | 0.4 | 1.3 | 1.8 | 3.0 | 1.1 |

These are the peaks of the mean spectrum at 20 K. A peak is a bin, 0.92 meV wide, that stands over three combined standard errors above the dip between it and any higher one. The search starts after the first bin that lies wholly above 0.1 THz, and at most the ten highest are listed.

| Energy (meV) | THz | S (fm² per meV and atom) | Standard error of S over ten batches of directions |
| --- | --- | --- | --- |
| 5.1 | 1.22 | 0.0524 | ±0.0025 |
| 12.4 | 3.00 | 0.0791 | ±0.0015 |
| 17.0 | 4.12 | 0.0942 | ±0.0016 |
| 19.8 | 4.79 | 0.0800 | ±0.0014 |
| 24.4 | 5.90 | 0.0884 | ±0.0015 |
| 28.1 | 6.79 | 0.0651 | ±0.0015 |
| 31.8 | 7.68 | 0.0439 | ±0.0004 |
| 34.5 | 8.35 | 0.0272 | ±0.0003 |
| 39.1 | 9.46 | 0.0302 | ±0.0003 |
| 41.0 | 9.90 | 0.0261 | ±0.0003 |

## Limits

The bars cover the sampling alone. Incoherent scattering, absorption, scattering by several phonons and the modes' widths are left out, as is which Q and E an instrument can reach. No separate long-range electric term is added to the phonons, so the splitting of longitudinal from transverse optical modes is missing at Γ and rough near it. The potential has no spins, and magnetic scattering is left out.
